# Infrared spectrum and reflectivity: Mn5Co3F26, polymorph F2

The nominal charges in Mn5Co3F26 are Mn +4, Co +2 and F -1.

The state of this polymorph that was run is F2-14.

## The lines

A vibration absorbs infrared light if it moves charge. Its dipole p is the sum over the atoms of the Born charge times the mass-weighted eigenvector over the root of the mass. The modes are from r²SCAN+rVV10 with a Hubbard U of 5.87 eV on Co and 5.44 eV on Mn and the Born charges from HSE06, both in our DFT code. A line's strength, averaged over directions, is 974.88 |p|² in km/mol of cells, with p in e/√amu. For the strongest, at 561 cm⁻¹ (A), that is 974.88 × 1.01992 = 994.3 km/mol, and the cell holds one formula unit.

The log of the vibrations tells of the spins and the U.

| cm⁻¹ | µm | Symmetry | Strength (km/mol per formula unit) | Share of all (%) | Share along x, y, z (%) | Kinetic energy and motion |
| --- | --- | --- | --- | --- | --- | --- |
| 36.6 | 273.3 | A | 0.238 | 0.0 | 5 95 0 | F 52%, Mn 32%, Co 17% |
| 44.1 | 226.9 | A | 0.337 | 0.0 | 66 17 17 | F 51%, Mn 31%, Co 18% |
| 50.4 | 198.3 | A | 0.802 | 0.0 | 1 95 5 | F 52%, Mn 28%, Co 20% |
| 54.4 | 183.7 | A | 0.329 | 0.0 | 36 4 60 | F 53%, Mn 28%, Co 19% |
| 69.2 | 144.6 | A | 0.530 | 0.0 | 24 69 6 | F 47%, Co 27%, Mn 26% |
| 79.6 | 125.7 | A | 0.791 | 0.0 | 78 20 2 | F 51%, Mn 28%, Co 21% |
| 85.1 | 117.5 | A | 0.610 | 0.0 | 33 51 16 | F 59%, Mn 26% |
| 102.0 | 98.0 | A | 2.22 | 0.0 | 84 15 1 | F 82% |
| 108.7 | 92.0 | A | 3.50 | 0.0 | 5 0 94 | F 91% |
| 126.3 | 79.2 | A | 2.71 | 0.0 | 43 4 52 | F 60%, Mn 22%, Co 18% |
| 129.2 | 77.4 | A | 2.08 | 0.0 | 65 23 11 | F 76%, Co 18% |
| 132.9 | 75.2 | A | 1.72 | 0.0 | 27 61 12 | F 95% |
| 134.6 | 74.3 | A | 6.28 | 0.0 | 1 78 21 | F 87% |
| 138.5 | 72.2 | A | 0.976 | 0.0 | 64 25 11 | F 94% |
| 140.4 | 71.2 | A | 8.48 | 0.1 | 16 83 0 | F 85% |
| 144.3 | 69.3 | A | 1.18 | 0.0 | 96 4 1 | F 96% |
| 148.0 | 67.6 | A | 24.7 | 0.2 | 11 60 29 | F 89% |
| 150.7 | 66.3 | A | 7.15 | 0.1 | 0 32 68 | F 93% |
| 157.5 | 63.5 | A | 19.2 | 0.1 | 84 10 5 | F 94% |
| 161.7 | 61.8 | A | 1.42 | 0.0 | 3 79 18 | F 87% |
| 167.2 | 59.8 | A | 14.8 | 0.1 | 49 4 47 | F 71%, Mn 17% |
| 172.7 | 57.9 | A | 3.68 | 0.0 | 46 43 11 | F 80% |
| 180.5 | 55.4 | A | 61.3 | 0.5 | 1 78 21 | F 89% |
| 183.0 | 54.7 | A | 27.2 | 0.2 | 2 97 0 | F 68%, Mn 16%, Co 16% |
| 185.6 | 53.9 | A | 5.38 | 0.0 | 24 9 66 | F 84% |
| 189.8 | 52.7 | A | 45.4 | 0.4 | 1 5 94 | F 69%, Co 24% |
| 193.2 | 51.8 | A | 67.8 | 0.5 | 4 53 43 | F 73%, Co 22% |
| 195.0 | 51.3 | A | 13.0 | 0.1 | 72 0 28 | F 73%, Co 21% |
| 197.4 | 50.7 | A | 18.0 | 0.1 | 10 75 16 | F 74%, Co 23% |
| 201.2 | 49.7 | A | 54.2 | 0.4 | 87 13 0 | F 69%, Co 28% |
| 201.9 | 49.5 | A | 150 | 1.2 | 0 99 0 | F 68%, Co 26% |
| 206.1 | 48.5 | A | 54.0 | 0.4 | 38 62 0 | F 86% |
| 210.9 | 47.4 | A | 36.4 | 0.3 | 13 13 74 | F 80% |
| 214.9 | 46.5 | A | 79.8 | 0.6 | 9 73 18 | F 77%, Co 17% |
| 219.9 | 45.5 | A | 141 | 1.1 | 95 5 0 | F 69%, Co 27% |
| 224.3 | 44.6 | A | 13.8 | 0.1 | 8 92 0 | F 90% |
| 229.5 | 43.6 | A | 67.8 | 0.5 | 52 13 35 | F 70%, Mn 21% |
| 232.9 | 42.9 | A | 50.2 | 0.4 | 11 89 0 | F 68%, Mn 20% |
| 235.8 | 42.4 | A | 17.1 | 0.1 | 3 87 11 | F 87% |
| 240.6 | 41.6 | A | 55.2 | 0.4 | 84 0 16 | F 69%, Mn 17% |
| 245.4 | 40.7 | A | 51.9 | 0.4 | 79 19 3 | F 72%, Co 19% |
| 248.8 | 40.2 | A | 66.1 | 0.5 | 100 0 0 | F 64%, Co 22% |
| 255.0 | 39.2 | A | 76.2 | 0.6 | 1 2 98 | F 71%, Co 18% |
| 256.6 | 39.0 | A | 170 | 1.3 | 5 76 19 | F 64%, Co 24% |
| 265.7 | 37.6 | A | 153 | 1.2 | 68 16 16 | F 67%, Mn 21% |
| 268.6 | 37.2 | A | 43.1 | 0.3 | 4 83 13 | F 92% |
| 280.1 | 35.7 | A | 32.8 | 0.3 | 69 16 15 | F 90% |
| 286.6 | 34.9 | A | 172 | 1.3 | 4 91 6 | F 88% |
| 287.7 | 34.8 | A | 2.44 | 0.0 | 95 5 0 | F 92% |
| 290.7 | 34.4 | A | 31.5 | 0.2 | 1 3 96 | F 92% |
| 293.5 | 34.1 | A | 7.50 | 0.1 | 97 1 1 | F 95% |
| 294.5 | 34.0 | A | 4.79 | 0.0 | 61 33 6 | F 90% |
| 299.7 | 33.4 | A | 7.84 | 0.1 | 49 30 21 | F 96% |
| 304.8 | 32.8 | A | 31.3 | 0.2 | 65 32 3 | F 94% |
| 315.1 | 31.7 | A | 3.90 | 0.0 | 9 11 80 | F 98% |
| 316.3 | 31.6 | A | 9.21 | 0.1 | 68 27 5 | F 89% |
| 318.4 | 31.4 | A | 1.37 | 0.0 | 75 0 24 | F 94% |
| 322.1 | 31.0 | A | 1.37 | 0.0 | 1 0 99 | F 97% |
| 326.1 | 30.7 | A | 2.27 | 0.0 | 77 17 6 | F 95% |
| 326.9 | 30.6 | A | 2.98 | 0.0 | 22 27 51 | F 96% |
| 328.7 | 30.4 | A | 1.80 | 0.0 | 80 4 16 | F 97% |
| 340.3 | 29.4 | A | 1.19 | 0.0 | 39 6 55 | F 73%, Mn 24% |
| 354.5 | 28.2 | A | 21.4 | 0.2 | 64 11 25 | F 64%, Mn 24% |
| 364.1 | 27.5 | A | 84.1 | 0.6 | 58 42 0 | F 60%, Co 21%, Mn 19% |
| 366.9 | 27.3 | A | 13.1 | 0.1 | 22 78 0 | F 56%, Mn 23%, Co 22%; stretches Co–F |
| 372.6 | 26.8 | A | 94.4 | 0.7 | 88 4 7 | F 63%, Mn 21%, Co 16%; stretches Co–F |
| 379.0 | 26.4 | A | 69.5 | 0.5 | 0 95 4 | F 61%, Mn 23%, Co 16%; stretches Co–F |
| 384.7 | 26.0 | A | 133 | 1.0 | 65 0 35 | F 62%, Mn 22%, Co 16%; stretches Co–F |
| 387.3 | 25.8 | A | 83.8 | 0.6 | 0 18 82 | F 62%, Mn 21%, Co 17%; stretches Co–F |
| 391.3 | 25.6 | A | 35.1 | 0.3 | 36 63 1 | F 65%, Co 18%, Mn 17%; stretches Co–F |
| 397.2 | 25.2 | A | 101 | 0.8 | 76 1 23 | F 65%, Co 18%, Mn 16%; stretches Co–F |
| 399.9 | 25.0 | A | 111 | 0.9 | 1 97 1 | F 51%, Mn 48%; stretches Mn–F |
| 412.3 | 24.3 | A | 99.7 | 0.8 | 64 9 27 | F 58%, Mn 41%; stretches Mn–F |
| 456.4 | 21.9 | A | 0.526 | 0.0 | 9 91 0 | F 100%; stretches Mn–F |
| 492.5 | 20.3 | A | 7.68 | 0.1 | 9 13 78 | F 97%; stretches Mn–F |
| 497.2 | 20.1 | A | 14.7 | 0.1 | 26 66 8 | F 98%; stretches Mn–F and Co–F |
| 501.5 | 19.9 | A | 52.8 | 0.4 | 1 0 99 | F 92%; stretches Mn–F |
| 509.1 | 19.6 | A | 1.45 | 0.0 | 16 73 11 | F 100%; stretches Mn–F and Co–F |
| 515.4 | 19.4 | A | 0.783 | 0.0 | 3 96 1 | F 100%; stretches Mn–F and Co–F |
| 543.4 | 18.4 | A | 846 | 6.5 | 1 0 98 | F 93%; stretches Mn–F |
| 550.8 | 18.2 | A | 324 | 2.5 | 76 0 24 | F 84%; stretches Mn–F |
| 555.9 | 18.0 | A | 950 | 7.3 | 0 100 0 | F 61%, Mn 38%; stretches Mn–F |
| 561.4 | 17.8 | A | 994 | 7.7 | 72 0 28 | F 74%, Mn 26%; stretches Mn–F |
| 571.5 | 17.5 | A | 277 | 2.1 | 55 18 27 | F 80%, Mn 20%; stretches Mn–F |
| 574.8 | 17.4 | A | 867 | 6.7 | 1 99 0 | F 67%, Mn 33%; stretches Mn–F |
| 578.7 | 17.3 | A | 236 | 1.8 | 32 27 41 | F 87%; stretches Mn–F |
| 581.7 | 17.2 | A | 286 | 2.2 | 88 3 9 | F 94%; stretches Mn–F |
| 588.2 | 17.0 | A | 193 | 1.5 | 89 9 2 | F 89%; stretches Mn–F |
| 598.2 | 16.7 | A | 583 | 4.5 | 74 1 24 | F 91%; stretches Mn–F and Co–F |
| 606.7 | 16.5 | A | 886 | 6.8 | 59 2 39 | F 72%, Mn 28%; stretches Mn–F |
| 613.6 | 16.3 | A | 925 | 7.2 | 1 88 11 | F 62%, Mn 38%; stretches Mn–F |
| 616.6 | 16.2 | A | 474 | 3.7 | 2 60 38 | F 63%, Mn 37%; stretches Mn–F |
| 621.7 | 16.1 | A | 946 | 7.3 | 41 2 57 | F 62%, Mn 38%; stretches Mn–F |
| 624.3 | 16.0 | A | 524 | 4.0 | 15 67 18 | F 60%, Mn 40%; stretches Mn–F |
| 639.8 | 15.6 | A | 19.5 | 0.2 | 40 52 8 | F 62%, Mn 37%; stretches Mn–F |
| 702.1 | 14.2 | A | 55.5 | 0.4 | 93 0 7 | F 70%, Mn 30%; stretches Mn–F |
| 716.6 | 14.0 | A | 269 | 2.1 | 30 1 70 | F 68%, Mn 27%; stretches Mn–F |
| 733.2 | 13.6 | A | 386 | 3.0 | 0 1 99 | F 68%, Mn 26%; stretches Mn–F |
| 761.3 | 13.1 | A | 43.9 | 0.3 | 0 1 99 | F 67%, Mn 20%; stretches Mn–F and Co–F |

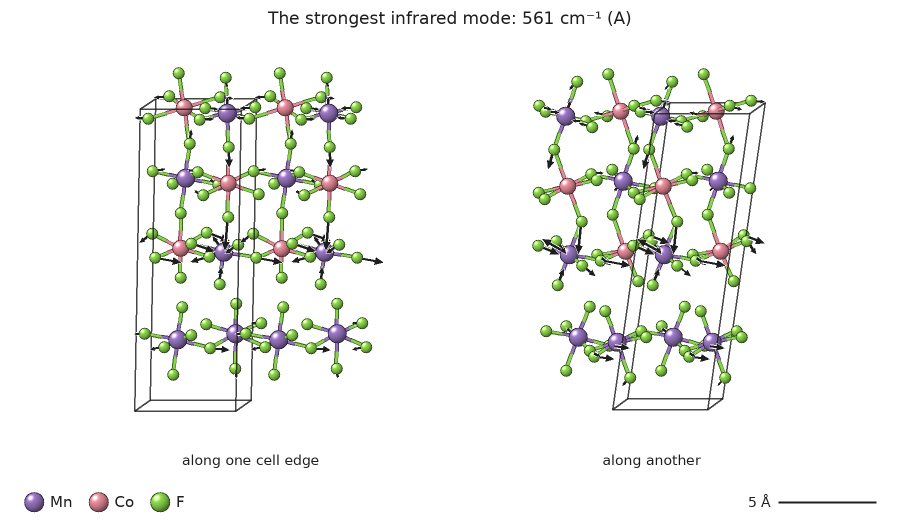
The strongest infrared mode of polymorph F2 of Mn5Co3F26, at 561 cm⁻¹ (A). Its kinetic energy and motion: F 74%, Mn 26%; stretches Mn–F. The arrows give the atoms' displacements, much enlarged and seen along two edges of the cell. Those under 15% of the largest are left out.

## The spectrum

A line's oscillator tensor is S(αβ) = 4π(e²/4πε₀) p(α) p(β)/V, with e²/4πε₀ = 14.400 eV Å and V = 400.56 Å³, times 521.47² to put it in cm⁻². With ε∞, from the permittivity's run, in the last row:

| cm⁻¹ | S xx | yy | zz | yz | xz | xy |
| --- | --- | --- | --- | --- | --- | --- |
| 36.6 | 1 | 29 | 0 | 0 | 0 | -6 |
| 44.1 | 28 | 7 | 7 | 7 | -14 | -14 |
| 50.4 | 1 | 96 | 5 | 21 | -2 | -9 |
| 54.4 | 15 | 2 | 25 | -6 | -19 | 5 |
| 69.2 | 16 | 46 | 4 | 14 | -8 | -27 |
| 79.6 | 77 | 20 | 2 | -6 | -13 | 39 |
| 85.1 | 25 | 39 | 13 | -22 | -18 | 31 |
| 102.0 | 235 | 42 | 3 | 11 | -26 | -99 |
| 108.7 | 24 | 1 | 416 | -19 | 100 | -5 |
| 126.3 | 148 | 15 | 178 | -52 | -163 | 47 |
| 129.2 | 171 | 61 | 30 | -43 | 71 | -102 |
| 132.9 | 58 | 134 | 25 | -58 | 39 | -88 |
| 134.6 | 7 | 621 | 164 | 319 | 34 | 67 |
| 138.5 | 78 | 31 | 14 | 21 | 33 | 49 |
| 140.4 | 175 | 891 | 3 | 47 | 21 | 395 |
| 144.3 | 142 | 6 | 1 | 2 | -11 | -28 |
| 148.0 | 349 | 1872 | 898 | -1296 | -559 | 808 |
| 150.7 | 1 | 285 | 615 | -419 | 26 | -18 |
| 157.5 | 2035 | 253 | 129 | -181 | 512 | -718 |
| 161.7 | 5 | 142 | 32 | 68 | -12 | -26 |
| 167.2 | 920 | 70 | 877 | 248 | -898 | -254 |
| 172.7 | 213 | 197 | 53 | -102 | 106 | -205 |
| 180.5 | 94 | 5997 | 1639 | 3135 | -393 | -752 |
| 183.0 | 80 | 3334 | 7 | 158 | -24 | -516 |
| 185.6 | 166 | 62 | 450 | -167 | 273 | -101 |
| 189.8 | 46 | 306 | 5364 | -1280 | -496 | 118 |
| 193.2 | 302 | 4530 | 3709 | -4099 | -1059 | 1171 |
| 195.0 | 1172 | 0 | 466 | -14 | -739 | 23 |
| 197.4 | 220 | 1695 | 357 | 777 | 280 | 611 |
| 201.2 | 5952 | 880 | 2 | 36 | -95 | -2289 |
| 201.9 | 89 | 18708 | 69 | 1139 | 78 | 1287 |
| 206.1 | 2578 | 4223 | 0 | -5 | -4 | 3300 |
| 210.9 | 601 | 597 | 3393 | 1423 | -1428 | -599 |
| 214.9 | 948 | 7323 | 1785 | 3615 | -1300 | -2634 |
| 219.9 | 16794 | 874 | 39 | -184 | 806 | -3831 |
| 224.3 | 133 | 1607 | 0 | -18 | 5 | -462 |
| 229.5 | 4466 | 1085 | 2991 | 1802 | -3655 | -2201 |
| 232.9 | 693 | 5617 | 12 | 261 | -92 | -1973 |
| 235.8 | 61 | 1871 | 228 | 653 | 118 | 339 |
| 240.6 | 5830 | 8 | 1121 | 93 | 2556 | 213 |
| 245.4 | 5139 | 1215 | 181 | 468 | 963 | 2498 |
| 248.8 | 8311 | 10 | 7 | -8 | -242 | 283 |
| 255.0 | 66 | 173 | 9365 | 1273 | -786 | -107 |
| 256.6 | 1065 | 16159 | 4162 | -8201 | -2106 | 4149 |
| 265.7 | 13097 | 3043 | 3172 | 3107 | 6446 | 6313 |
| 268.6 | 212 | 4498 | 724 | 1805 | 392 | 976 |
| 280.1 | 2854 | 652 | 632 | -642 | 1343 | -1364 |
| 286.6 | 802 | 19659 | 1213 | 4884 | -986 | -3970 |
| 287.7 | 293 | 14 | 0 | -2 | -8 | 64 |
| 290.7 | 36 | 121 | 3813 | -679 | -370 | 66 |
| 293.5 | 919 | 12 | 14 | 13 | -112 | -105 |
| 294.5 | 366 | 199 | 38 | 87 | -118 | -270 |
| 299.7 | 487 | 292 | 209 | 247 | -319 | -377 |
| 304.8 | 2557 | 1256 | 125 | -396 | 566 | -1792 |
| 315.1 | 43 | 53 | 395 | -145 | -130 | 48 |
| 316.3 | 784 | 315 | 62 | -140 | -221 | 497 |
| 318.4 | 130 | 1 | 42 | -6 | 74 | -10 |
| 322.1 | 2 | 0 | 170 | -1 | -20 | 0 |
| 326.1 | 220 | 49 | 16 | 28 | -60 | -104 |
| 326.9 | 82 | 103 | 191 | 140 | -125 | -92 |
| 328.7 | 182 | 8 | 37 | -18 | 82 | -39 |
| 340.3 | 59 | 8 | 83 | 26 | -70 | -22 |
| 354.5 | 1729 | 295 | 668 | -444 | 1075 | -714 |
| 364.1 | 6159 | 4417 | 25 | 335 | 396 | 5216 |
| 366.9 | 363 | 1290 | 3 | -63 | 34 | -684 |
| 372.6 | 10510 | 518 | 862 | -668 | 3011 | -2333 |
| 379.0 | 42 | 8327 | 394 | 1812 | -128 | -590 |
| 384.7 | 10849 | 56 | 5795 | -569 | -7929 | 778 |
| 387.3 | 17 | 1891 | 8655 | -4045 | 384 | -179 |
| 391.3 | 1583 | 2792 | 51 | 378 | -285 | -2102 |
| 397.2 | 9694 | 83 | 2950 | 496 | -5348 | -899 |
| 399.9 | 207 | 13658 | 176 | -1551 | 191 | -1680 |
| 412.3 | 8090 | 1088 | 3381 | -1918 | -5230 | 2967 |
| 456.4 | 6 | 60 | 0 | 1 | 0 | 19 |
| 492.5 | 91 | 124 | 753 | 305 | -261 | -106 |
| 497.2 | 482 | 1227 | 147 | 424 | 266 | 769 |
| 501.5 | 38 | 17 | 6601 | 340 | 501 | 26 |
| 509.1 | 29 | 134 | 20 | -52 | -24 | 62 |
| 515.4 | 3 | 95 | 1 | 7 | -1 | -17 |
| 543.4 | 1438 | 434 | 104710 | 6742 | -12272 | -790 |
| 550.8 | 30917 | 15 | 9882 | 385 | -17480 | -682 |
| 555.9 | 289 | 119239 | 149 | -4216 | -208 | 5872 |
| 561.4 | 89800 | 19 | 35472 | 814 | 56440 | 1296 |
| 571.5 | 19275 | 6217 | 9432 | 7658 | 13484 | 10947 |
| 574.8 | 1422 | 107593 | 187 | -4485 | -516 | 12368 |
| 578.7 | 9511 | 7928 | 12250 | -9855 | 10794 | -8683 |
| 581.7 | 31711 | 1092 | 3193 | -1867 | 10062 | -5883 |
| 588.2 | 21742 | 2135 | 445 | -975 | 3112 | -6813 |
| 598.2 | 54479 | 1020 | 17971 | 4282 | -31290 | -7456 |
| 606.7 | 66111 | 2476 | 43096 | -10330 | -53377 | 12794 |
| 613.6 | 1331 | 102827 | 12464 | 35800 | -4073 | -11698 |
| 616.6 | 1166 | 36012 | 22541 | -28491 | 5127 | -6480 |
| 621.7 | 48480 | 2789 | 67985 | -13771 | 57410 | -11629 |
| 624.3 | 10001 | 44360 | 11637 | 22721 | 10788 | 21063 |
| 639.8 | 995 | 1273 | 191 | 493 | 436 | 1125 |
| 702.1 | 6482 | 11 | 506 | 75 | -1811 | -268 |
| 716.6 | 10044 | 262 | 23563 | 2484 | -15384 | -1622 |
| 733.2 | 36 | 283 | 48333 | 3701 | 1316 | 101 |
| 761.3 | 11 | 72 | 5454 | 626 | 244 | 28 |
| ε∞ | 2.937 | 2.999 | 2.930 | 0.031 | 0.043 | 0.004 |

Each line is a damped oscillator, which adds S/(ω₀² − ω² − iγω) to ε∞. A harmonic calculation gives no γ, so for drawing and tabulating the curves it is set to 3 cm⁻¹ plus 2% of ω₀, which is a setting and not a result. The peaks' heights rest on that, and their areas don't. With the complex index N = √ε, the reflectivity at normal incidence is |(N − 1)/(N + 1)|² and the absorption coefficient is 4πω Im N, with ω in cm⁻¹. Where a line is strong enough for its longitudinal frequency to lie well above it compared with the damping, the real part of the permittivity along its polarisation is negative over much of the range between the two, so light of that polarisation is strongly reflected there (a reststrahlen band), with a peak reflectivity that depends on the assumed damping. The permittivity has off-diagonal entries, which mix the polarisations, so these curves from its diagonal are approximate.

| cm⁻¹ | ε xx (real, imaginary) | ε yy (real, imaginary) | ε zz (real, imaginary) | Reflectivity along x, y, z (%) | Mean absorption (cm⁻¹) |
| --- | --- | --- | --- | --- | --- |
| 10 | 6.08, 0.00 | 6.88, 0.01 | 5.37, 0.00 | 17.9 20.1 15.8 | 0.107 |
| 20 | 6.09, 0.01 | 6.91, 0.01 | 5.38, 0.01 | 17.9 20.2 15.8 | 0.466 |
| 30 | 6.13, 0.02 | 6.99, 0.04 | 5.40, 0.01 | 18.0 20.4 15.9 | 1.49 |
| 40 | 6.20, 0.05 | 6.95, 0.09 | 5.44, 0.02 | 18.2 20.3 16.0 | 5.40 |
| 50 | 6.16, 0.05 | 7.05, 0.49 | 5.48, 0.06 | 18.1 20.6 16.1 | 24.3 |
| 60 | 6.21, 0.04 | 6.98, 0.06 | 5.44, 0.03 | 18.3 20.3 16.0 | 6.98 |
| 70 | 6.30, 0.09 | 7.06, 0.18 | 5.52, 0.04 | 18.5 20.5 16.2 | 18.0 |
| 80 | 6.34, 0.26 | 7.23, 0.13 | 5.61, 0.04 | 18.6 21.0 16.5 | 28.6 |
| 90 | 6.43, 0.09 | 7.34, 0.09 | 5.70, 0.05 | 18.9 21.2 16.8 | 17.0 |
| 100 | 6.74, 0.35 | 7.61, 0.14 | 5.91, 0.11 | 19.7 21.9 17.4 | 48.1 |
| 110 | 6.55, 0.15 | 7.85, 0.13 | 5.55, 0.64 | 19.2 22.5 16.5 | 87.4 |
| 120 | 6.91, 0.16 | 8.31, 0.20 | 5.92, 0.16 | 20.2 23.5 17.5 | 49.2 |
| 130 | 6.97, 0.48 | 9.10, 0.68 | 6.06, 0.32 | 20.4 25.3 17.9 | 147 |
| 140 | 7.34, 0.59 | 8.91, 1.78 | 6.40, 0.35 | 21.3 25.4 18.8 | 279 |
| 150 | 7.58, 0.80 | 7.66, 2.20 | 5.99, 1.52 | 22.0 23.2 18.5 | 531 |
| 160 | 6.53, 1.60 | 8.95, 0.90 | 6.34, 0.55 | 20.0 25.0 18.7 | 383 |
| 170 | 6.96, 0.97 | 11.00, 1.27 | 6.58, 0.94 | 20.6 29.0 19.6 | 397 |
| 180 | 8.09, 0.68 | 12.49, 7.42 | 7.84, 2.28 | 23.1 35.7 23.7 | 1155 |
| 190 | 9.66, 1.36 | 11.28, 4.90 | 6.67, 6.30 | 26.6 31.9 28.8 | 1632 |
| 200 | 10.14, 5.38 | 11.86, 13.73 | 3.55, 1.75 | 31.0 42.4 12.2 | 2548 |
| 210 | 8.36, 3.62 | 1.75, 6.24 | 5.34, 2.99 | 26.2 29.7 19.6 | 2441 |
| 220 | 6.27, 11.63 | 1.85, 4.01 | 4.11, 1.24 | 39.0 21.0 12.7 | 3039 |
| 230 | 3.92, 5.04 | 4.64, 4.26 | 4.69, 2.24 | 23.9 21.9 16.4 | 2434 |
| 240 | 6.07, 5.75 | 3.30, 2.47 | 5.30, 1.49 | 27.1 14.1 16.7 | 2042 |
| 250 | 1.26, 6.35 | 6.65, 3.24 | 7.18, 2.80 | 31.0 22.6 22.9 | 2867 |
| 260 | 3.91, 3.45 | 1.39, 5.97 | 1.77, 3.69 | 18.5 29.6 19.6 | 3733 |
| 270 | -0.08, 3.67 | 1.72, 3.90 | 2.09, 1.70 | 27.1 20.7 8.8 | 3446 |
| 280 | 1.93, 2.16 | 4.92, 3.44 | 3.50, 1.04 | 11.3 20.0 10.3 | 2003 |
| 290 | 2.49, 1.28 | -1.40, 5.43 | 3.31, 2.05 | 7.8 39.0 12.6 | 3409 |
| 300 | 3.14, 1.18 | 0.79, 1.39 | 3.03, 0.61 | 9.4 8.7 7.8 | 1432 |
| 310 | 3.02, 0.85 | 1.78, 0.74 | 3.64, 0.34 | 8.2 3.6 9.9 | 784 |
| 320 | 3.56, 0.60 | 2.64, 0.46 | 3.91, 0.33 | 9.8 6.0 10.9 | 516 |
| 330 | 4.11, 0.46 | 3.31, 0.35 | 4.16, 0.25 | 11.7 8.6 11.7 | 374 |
| 340 | 4.81, 0.44 | 3.95, 0.33 | 4.50, 0.22 | 14.1 11.0 12.9 | 336 |
| 350 | 5.71, 0.85 | 4.66, 0.49 | 4.86, 0.31 | 17.1 13.6 14.2 | 529 |
| 360 | 6.36, 1.97 | 5.43, 1.29 | 5.09, 0.38 | 20.0 16.8 15.0 | 1123 |
| 370 | 5.56, 3.53 | 4.83, 1.71 | 5.71, 0.70 | 21.2 15.7 17.0 | 1929 |
| 380 | 4.58, 3.01 | 4.36, 2.84 | 6.37, 1.88 | 18.2 17.3 19.9 | 2686 |
| 390 | 3.35, 3.03 | 4.36, 2.33 | 3.50, 2.81 | 16.3 15.9 15.7 | 3281 |
| 400 | 2.34, 2.72 | 3.17, 3.69 | 3.51, 1.28 | 14.3 18.8 10.9 | 3430 |
| 410 | 3.10, 2.17 | 2.53, 1.19 | 4.12, 1.02 | 12.7 7.5 12.4 | 2062 |
| 420 | 2.43, 0.96 | 3.26, 0.51 | 4.01, 0.50 | 6.5 8.5 11.4 | 1002 |
| 430 | 3.27, 0.42 | 3.88, 0.32 | 4.51, 0.27 | 8.5 10.8 13.0 | 472 |
| 440 | 3.83, 0.30 | 4.35, 0.26 | 4.89, 0.23 | 10.6 12.4 14.3 | 353 |
| 450 | 4.28, 0.26 | 4.76, 0.26 | 5.24, 0.23 | 12.2 13.8 15.4 | 325 |
| 460 | 4.68, 0.26 | 5.14, 0.27 | 5.61, 0.26 | 13.6 15.1 16.5 | 334 |
| 470 | 5.08, 0.27 | 5.56, 0.29 | 6.03, 0.32 | 14.9 16.4 17.8 | 368 |
| 480 | 5.51, 0.31 | 6.02, 0.35 | 6.54, 0.43 | 16.3 17.8 19.2 | 449 |
| 490 | 6.00, 0.40 | 6.57, 0.50 | 7.20, 0.77 | 17.7 19.3 21.1 | 663 |
| 500 | 6.48, 0.52 | 7.01, 0.67 | 7.54, 1.60 | 19.1 20.5 22.4 | 1087 |
| 510 | 7.19, 0.62 | 7.79, 0.74 | 7.80, 1.25 | 21.0 22.4 22.7 | 1004 |
| 520 | 8.16, 0.87 | 8.89, 1.01 | 9.45, 1.63 | 23.3 25.0 26.4 | 1274 |
| 530 | 9.59, 1.43 | 10.53, 1.63 | 12.07, 3.61 | 26.5 28.3 31.9 | 2209 |
| 540 | 11.83, 3.08 | 13.22, 3.40 | 12.86, 12.46 | 31.2 33.3 41.4 | 5649 |
| 550 | 12.91, 8.22 | 16.36, 10.49 | 1.26, 10.32 | 36.9 41.4 40.5 | 10303 |
| 560 | 9.04, 14.30 | 4.56, 14.56 | 2.13, 7.82 | 42.6 44.2 33.6 | 14134 |
| 570 | 3.36, 10.13 | 6.55, 13.77 | 1.54, 5.30 | 37.6 42.2 26.9 | 12911 |
| 580 | 3.84, 10.16 | -3.80, 12.06 | 2.33, 4.50 | 37.3 52.9 22.4 | 14363 |
| 590 | 2.85, 9.82 | -0.63, 5.36 | 4.40, 3.91 | 37.4 34.9 20.6 | 11168 |
| 600 | 1.04, 12.49 | 4.04, 5.64 | 5.70, 6.90 | 44.4 25.8 29.5 | 12257 |
| 610 | -4.15, 10.64 | 5.85, 13.51 | 3.29, 9.82 | 53.0 42.1 37.0 | 17316 |
| 620 | -4.24, 8.78 | -6.15, 14.06 | -1.20, 12.14 | 52.8 58.4 47.6 | 22099 |
| 630 | -6.59, 4.49 | -8.77, 6.46 | -6.07, 5.68 | 68.7 70.5 63.0 | 22473 |
| 640 | -4.49, 1.92 | -6.13, 2.59 | -3.73, 2.16 | 73.8 76.4 66.2 | 17958 |
| 650 | -2.98, 1.06 | -4.21, 1.34 | -2.02, 1.16 | 74.7 78.7 61.9 | 14440 |
| 660 | -1.93, 0.70 | -2.93, 0.83 | -0.90, 0.77 | 72.1 78.8 48.7 | 11496 |
| 670 | -1.16, 0.53 | -2.05, 0.57 | -0.07, 0.60 | 65.3 77.5 21.5 | 8784 |
| 680 | -0.55, 0.46 | -1.41, 0.43 | 0.63, 0.55 | 49.4 74.9 3.5 | 6603 |
| 690 | -0.01, 0.53 | -0.92, 0.33 | 1.29, 0.61 | 19.8 70.6 2.0 | 5072 |
| 700 | 0.29, 0.91 | -0.52, 0.27 | 2.01, 0.91 | 10.7 62.9 4.9 | 4793 |
| 710 | 0.22, 0.99 | -0.20, 0.23 | 2.69, 1.88 | 12.3 47.8 10.7 | 4983 |
| 720 | -0.15, 0.96 | 0.05, 0.21 | 1.84, 2.97 | 21.2 25.1 15.8 | 5855 |
| 730 | 0.01, 0.42 | 0.27, 0.18 | 1.28, 4.02 | 21.0 9.6 22.3 | 5595 |
| 740 | 0.32, 0.24 | 0.45, 0.15 | -1.27, 2.73 | 7.8 4.0 36.5 | 5498 |
| 750 | 0.55, 0.17 | 0.62, 0.12 | -0.66, 1.17 | 2.4 1.5 33.4 | 3742 |
| 760 | 0.74, 0.13 | 0.77, 0.11 | -0.16, 0.90 | 0.7 0.5 21.8 | 2778 |
| 770 | 0.89, 0.11 | 0.91, 0.09 | 0.02, 0.53 | 0.2 0.1 18.6 | 1964 |
| 780 | 1.03, 0.09 | 1.03, 0.08 | 0.37, 0.30 | 0.1 0.0 6.3 | 1039 |
| 790 | 1.14, 0.08 | 1.13, 0.07 | 0.64, 0.21 | 0.1 0.1 1.6 | 661 |
| 800 | 1.24, 0.07 | 1.23, 0.07 | 0.85, 0.16 | 0.3 0.3 0.3 | 490 |
| 810 | 1.33, 0.06 | 1.32, 0.06 | 1.01, 0.12 | 0.5 0.5 0.1 | 391 |
| 820 | 1.41, 0.06 | 1.40, 0.05 | 1.15, 0.10 | 0.8 0.7 0.2 | 327 |
| 830 | 1.49, 0.05 | 1.47, 0.05 | 1.27, 0.09 | 1.0 0.9 0.4 | 280 |
| 840 | 1.55, 0.05 | 1.54, 0.05 | 1.37, 0.08 | 1.2 1.2 0.6 | 245 |
| 850 | 1.61, 0.04 | 1.60, 0.04 | 1.46, 0.07 | 1.4 1.4 0.9 | 218 |
| 860 | 1.67, 0.04 | 1.66, 0.04 | 1.53, 0.06 | 1.6 1.6 1.2 | 195 |
| 870 | 1.72, 0.04 | 1.71, 0.04 | 1.61, 0.05 | 1.8 1.8 1.4 | 177 |
| 880 | 1.77, 0.03 | 1.76, 0.03 | 1.67, 0.05 | 2.0 2.0 1.6 | 162 |
| 890 | 1.82, 0.03 | 1.81, 0.03 | 1.73, 0.04 | 2.2 2.2 1.8 | 148 |

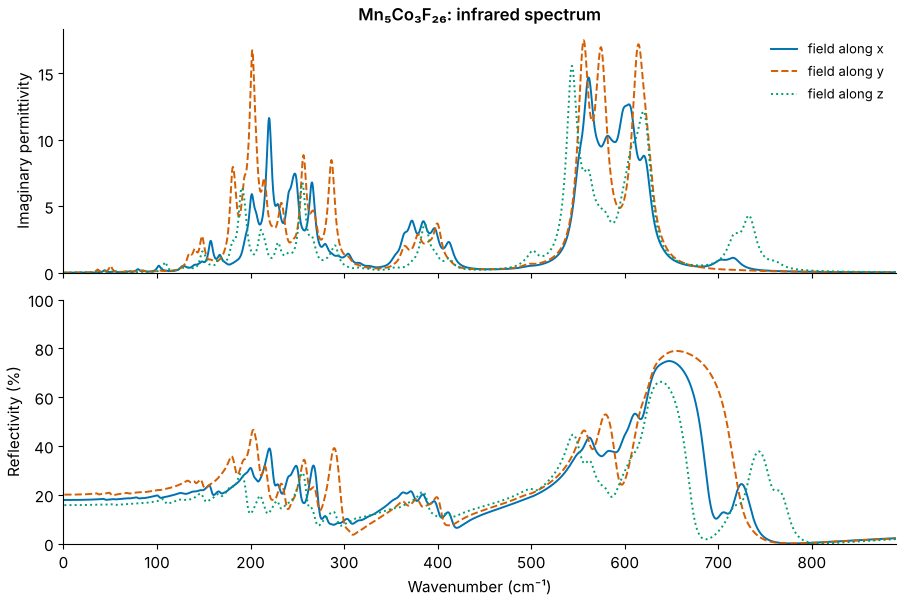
The imaginary permittivity (top) and the reflectivity at normal incidence (bottom) of polymorph F2 of Mn5Co3F26, for light polarised along each Cartesian axis. Each line has an assumed width of 3 cm⁻¹ plus 2% of its frequency.

Without damping, the widest bands of negative permittivity are 640–688 cm⁻¹ along x; 640–714 cm⁻¹ along y; 625–671 cm⁻¹ along z.

## Error bars

The whole strength is 12944 ± 4 km/mol per formula unit. Worked out again, it changes by 3.2 with the field's response from the other k-mesh.

The error bars are numerical, and rounded up. They leave out the functional's own error, which is usually the larger, and all effects of temperature.

## Limits

Widths are assumed. Overtones, combinations, free carriers and the shifts that a powder's grains cause are left out.
